# The vibrations of TaVAu2O6

The nominal charges in TaVAu2O6 are Ta +5, V +5, Au +1 and O -2. These are the harmonic vibrations of its low states, in a learned interatomic potential.

## S1, at 0.0 meV/atom

Harmonic phonons, in a supercell of 80 atoms: the mean frequency is 10.48 THz and the highest 29.73 THz.
At Γ, in THz: 0.00 0.00 0.00 1.73 1.96 2.08 2.29 2.47 2.62 2.85 2.90 3.11 3.41 3.74 3.80 3.93 4.46 4.80 5.10 5.35 5.48 5.86 5.87 6.49 6.49 6.97 7.11 7.31 7.85 7.88 8.04 8.50 8.88 9.57 9.69 10.09 10.49 10.61 10.85 11.07 11.46 11.58 14.07 14.38 15.39 15.79 16.08 16.30 18.35 19.88 20.11 20.82 21.97 23.44 24.55 25.01 25.68 25.83 28.46 29.68
At the few wave vectors tested for instability, no mode lies below 0.3i THz.
The zero-point energy is 65.0 meV/atom. The vibrational free energy is 28.5 meV/atom at 300 K and -204.5 at 900 K, with entropies of 2.83 and 5.76 k per atom.

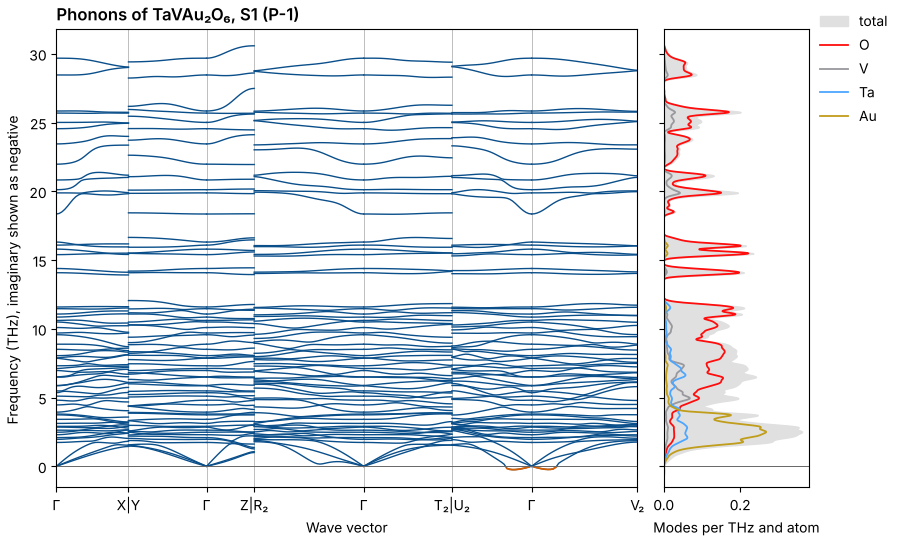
The phonon dispersion of S1, the lowest state, and its density of states by element, from finite displacements in a supercell of 640 atoms in the learned potential, with no splitting of longitudinal and transverse optical modes at Γ. A branch dips to 0.24i THz, but only where it is interpolated: at the wave vectors that the supercell holds, none is imaginary. The top tenth of the frequency range, which ends near 30.6 THz, is 89% O by kinetic energy, and the lowest 15% of the modes are 71% Au and 17% Ta.

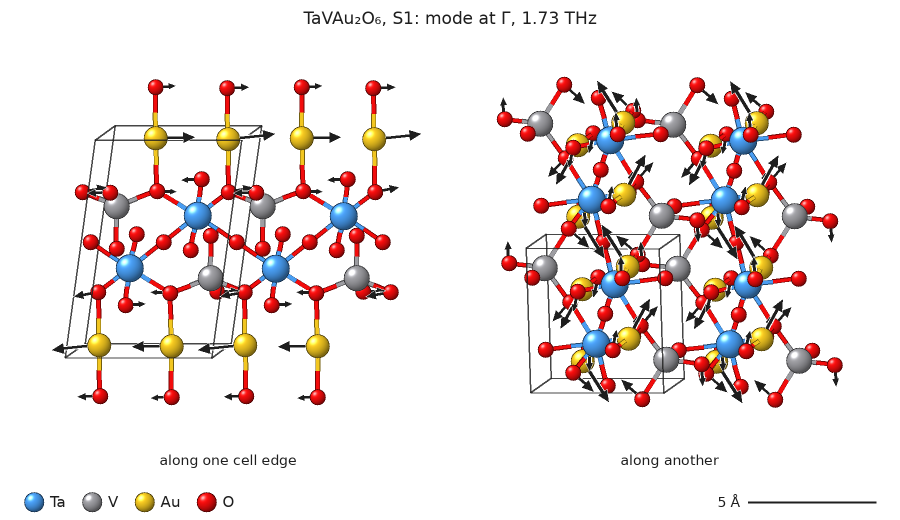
The lowest optical mode at Γ, in S1: 1.73 THz (58 cm⁻¹). By kinetic energy it is 96% Au. The arrows give the atoms' displacements, much enlarged and seen along two edges of the cell. Those under 15% of the largest are left out.

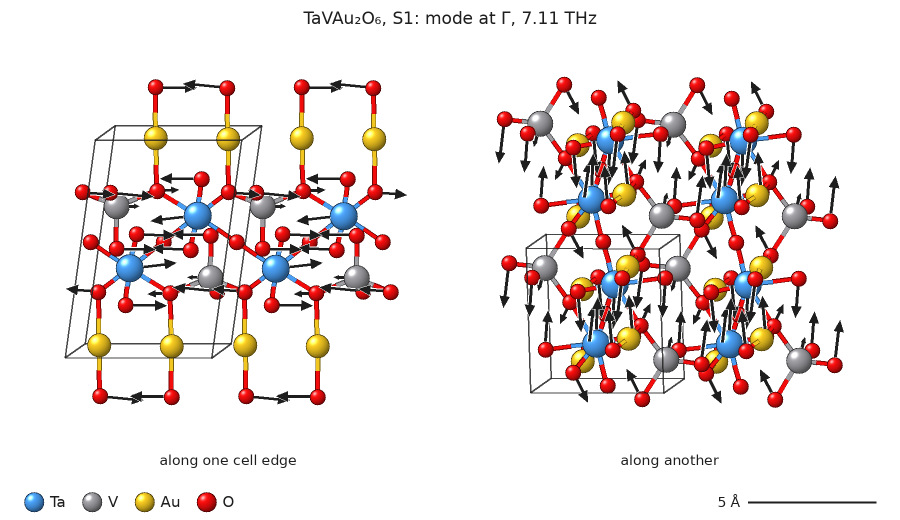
The mode at Γ in which Ta carries most of the motion, in S1: 7.11 THz (237 cm⁻¹). By kinetic energy it is 72% Ta and 25% O. The arrows give the atoms' displacements, much enlarged and seen along two edges of the cell. Those under 15% of the largest are left out.

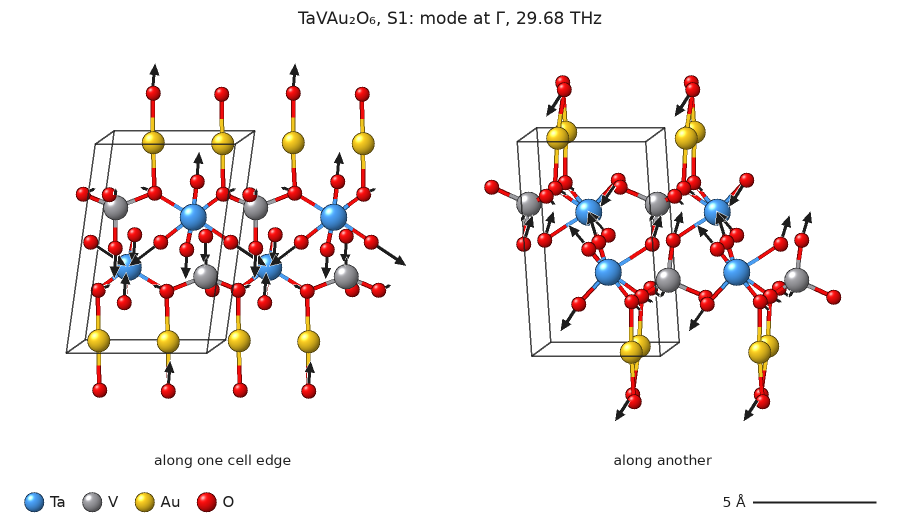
The highest mode at Γ, in S1: 29.68 THz (990 cm⁻¹). By kinetic energy it is 93% O. The arrows give the atoms' displacements, much enlarged and seen along two edges of the cell. Those under 15% of the largest are left out.

## S3, at +0.9 meV/atom

Harmonic phonons, in a supercell of 80 atoms: the mean frequency is 10.47 THz and the highest 30.03 THz.
At Γ, in THz: 0.00 0.00 0.00 1.69 1.79 2.12 2.16 2.24 2.67 2.80 3.08 3.11 3.45 3.70 3.74 4.09 4.47 4.82 4.94 5.29 5.29 5.73 6.18 6.43 6.59 6.93 7.16 7.21 8.02 8.12 8.24 8.53 8.59 9.39 9.52 10.30 10.36 10.59 10.61 11.15 11.63 12.44 13.15 14.03 15.12 15.37 15.40 15.94 18.25 19.82 20.06 20.76 22.00 24.11 25.14 25.22 26.05 26.13 28.87 29.89
This small supercell only interpolates most wave vectors, so imaginary modes in it are weak evidence of instability. They came out at q = (0, 0, 0.5), 1.42i THz; q = (0, 0, 0.333), 1.16i THz.
On the mesh, 0.1% of the modes came out below 0.3i THz. Imaginary modes count as real in what follows.
The zero-point energy is 65.0 meV/atom. The vibrational free energy is 28.0 meV/atom at 300 K and -206.0 at 900 K, with entropies of 2.85 and 5.78 k per atom.

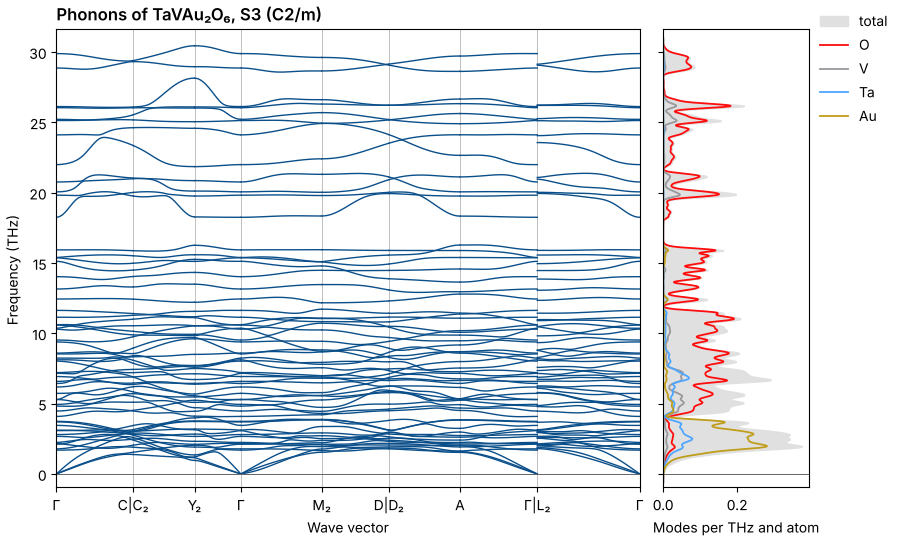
The phonon dispersion of S3, at +0.9 meV/atom, and its density of states by element, from finite displacements in a supercell of 640 atoms in the learned potential, with no splitting of longitudinal and transverse optical modes at Γ. No branch is imaginary. The search's smaller supercell had given 1.42i THz at q = (0, 0, 0.5), which this one doesn't bear out. The top tenth of the frequency range, which ends near 30.4 THz, is 92% O by kinetic energy, and the lowest 15% of the modes are 71% Au and 18% Ta.

## S4, at +0.9 meV/atom

Harmonic phonons, in a supercell of 160 atoms: the mean frequency is 10.47 THz and the highest 30.58 THz.
At the few wave vectors tested for instability, no mode lies below 0.3i THz.
The zero-point energy is 65.0 meV/atom. The vibrational free energy is 28.0 meV/atom at 300 K and -206.2 at 900 K, with entropies of 2.86 and 5.78 k per atom.

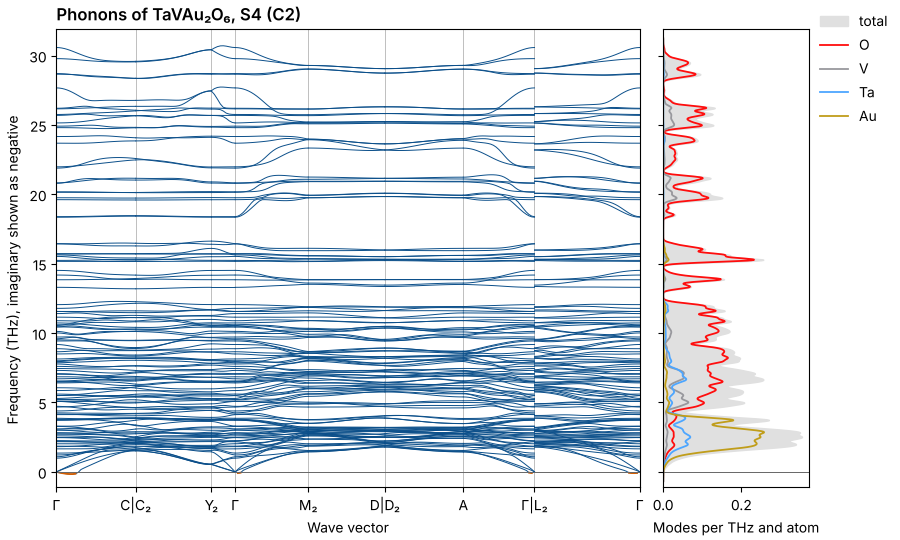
The phonon dispersion of S4, at +0.9 meV/atom, and its density of states by element, from finite displacements in a supercell of 1280 atoms in the learned potential, with no splitting of longitudinal and transverse optical modes at Γ. A branch dips to 0.16i THz, but only where it is interpolated: at the wave vectors that the supercell holds, none is imaginary. The top tenth of the frequency range, which ends near 30.6 THz, is 90% O by kinetic energy, and the lowest 15% of the modes are 70% Au and 18% Ta.
